# Electron–phonon coupling and superconductivity: KAsPo3, polymorph S1

The nominal charges in KAsPo3 are K +1, As +5 and Po -2.

## Electron–phonon coupling and superconductivity of KAsPo3 in polymorph S1

Structure: S1 (P-1), 10 atoms

Phonons scatter a metal's electrons between states at the Fermi level, and the strength λ of that scattering sets their extra mass and whether they pair. It is λ = N Σ ⟨|∂H/∂q|²⟩/ω², summed over the modes of a supercell, where N is its density of states for one spin, q is a mode's mass-weighted amplitude, and the mean is over pairs of states at the Fermi level.

The modes are sorted by frequency into groups. A group's modes are displaced together, each by A/ω with a random sign, so that the mean square change ΔH of the Hamiltonian is A² times the group's sum, apart from cross terms that average out over patterns of signs. A is set so that no atom moves by more than 0.04 Å. VASP calculates each arrangement forward and reversed. Its Hamiltonian is rebuilt among the states at rest within 2 eV of the Fermi level, from its levels and the overlaps of the smooth orbitals, and ΔH is half the difference of the two.

Gaussians stand for the Fermi surface, and their width is their standard deviation. S is the weighted sum of |ΔH|² over pairs of different states, and P their weight. Pairs that lie too close in wave vector for the supercell to tell apart have the rest of the weight, n² − P, where n is the mesh's own density of states. They take D, the variance of the states' own shifts. So the mean square is [S + (n² − P) D]/n², or S/P where P exceeds n².

The modes are those of the learned potential PET-MAD. The same runs correct their stiffness: r is DFT's restoring work on a group, −Σ F·u over the atoms' forces and displacements, over the potential's, which is A² for each mode. A group's coupling is then λ = N × mean square/(A² r), and its frequency is the potential's times √r.

### The density of states

The electron density of the primitive cell of 10 atoms was converged on a mesh of 4×4×3, in r²SCAN+rVV10:

```
ENCUT = 500
EDIFF = 1e-06
NBANDS = 91
ISMEAR = 0
SIGMA = 0.15
METAGGA = R2SCAN
LUSE_VDW = True
BPARAM = 11.95
CPARAM = 0.0093
ISYM = -1
```

```
       N       E                     dE             d eps       ncg     rms          rms(c)
DAV:   1    -0.400769855500E+03   -0.40077E+03   -0.23468E+00  6150   0.144E+01    0.127E+00
DAV:   2    -0.400782220526E+03   -0.12365E-01   -0.17048E-01  8145   0.411E+00    0.848E-01
DAV:   3    -0.400783841161E+03   -0.16206E-02   -0.27078E-02  8130   0.191E+00    0.160E-01
DAV:   4    -0.400784296338E+03   -0.45518E-03   -0.56440E-03  8160   0.116E+00    0.844E-02
DAV:   5    -0.400784312691E+03   -0.16353E-04   -0.12316E-03  8490   0.572E-01    0.510E-02
DAV:   6    -0.400784339497E+03   -0.26806E-04   -0.38538E-04  7410   0.222E-01    0.249E-02
DAV:   7    -0.400784347404E+03   -0.79072E-05   -0.12849E-04  7740   0.153E-01    0.891E-03
DAV:   8    -0.400784346781E+03    0.62297E-06   -0.49259E-05  5625   0.119E-01    0.213E-03
DAV:   9    -0.400784353198E+03   -0.64169E-05   -0.69705E-05  5160   0.305E-02    0.325E-03
DAV:  10    -0.400784353524E+03   -0.32548E-06   -0.33313E-06  4935   0.108E-02
   1 F= -.40078435E+03 E0= -.40076511E+03  d E =-.384889E-01
 E-fermi :   2.1309
```

With that density and the kinetic-energy density held, the levels were found again on a mesh of 8×8×6, where the electrons fill them to 2.0692 eV. That mesh gives:

| Gaussians' width (eV) | States per eV, spin and cell at the Fermi level |
| --- | --- |
| 0.05 | 1.5887 |
| 0.1 | 1.3109 |
| 0.15 | 1.1454 |
| 0.2 | 1.0890 |
| 0.3 | 1.1219 |

With Gaussians of 0.1 eV, from −1 to +1 eV about the Fermi level in steps of 0.05 eV, it is:

```
3.863 3.840 3.683 3.420 3.108 2.784 2.459 2.143 1.867 1.669 1.556 1.487 1.400 1.265 1.112 1.007 0.993 1.068 1.187 1.288 1.311 1.223 1.045 0.853 0.728 0.706 0.777 0.907 1.059 1.190 1.258 1.248 1.194 1.168 1.219 1.348 1.545 1.831 2.222 2.668 3.061
```

λ and the Sommerfeld coefficient take the density of states at 0.15 eV, 0.229 per eV and atom. The carriers' calculation, which interpolates the bands, has 0.184 at 300 K, a difference that isn't counted in the bars.

### The main supercell, of 40 atoms

Its vectors are 11.47, 12.55 and 13.00 Å long. The potential's phonons, in THz, are:

```
0.57 0.74 0.75 0.75 0.81 0.82 0.83 0.86 0.86 0.86 0.91 0.91 0.98 1.01 1.01 1.10
1.10 1.18 1.18 1.18 1.19 1.25 1.25 1.25 1.32 1.38 1.38 1.41 1.44 1.44 1.48 1.50
1.50 1.51 1.54 1.54 1.58 1.60 1.63 1.63 1.63 1.67 1.72 1.74 1.74 1.74 1.74 1.79
1.79 1.82 1.88 1.88 1.90 1.95 1.97 1.97 1.98 2.01 2.01 2.05 2.07 2.08 2.12 2.14
2.18 2.18 2.18 2.22 2.30 2.33 2.33 2.40 2.42 2.45 2.45 2.52 2.52 2.58 2.58 2.63
2.72 3.31 3.35 3.36 3.36 3.41 3.41 3.45 3.47 3.91 3.91 3.94 3.94 3.95 3.96 3.97
3.98 4.36 4.40 4.40 4.43 4.50 4.56 4.56 4.59 5.28 5.31 5.34 5.34 5.42 5.45 5.45
5.46 6.79 6.83 6.83 6.85
```

| Group | Modes | From (THz) | To (THz) | Geometric mean (THz) | Share on K | Share on As | Share on Po |
| --- | --- | --- | --- | --- | --- | --- | --- |
| 1 | 15 | 0.57 | 1.01 | 0.84 | 0.08 | 0.06 | 0.86 |
| 2 | 27 | 1.10 | 1.67 | 1.39 | 0.07 | 0.07 | 0.85 |
| 3 | 39 | 1.72 | 2.72 | 2.11 | 0.16 | 0.11 | 0.72 |
| 4 | 24 | 3.31 | 4.59 | 3.91 | 0.59 | 0.26 | 0.15 |
| 5 | 12 | 5.28 | 6.85 | 5.82 | 0.01 | 0.85 | 0.14 |

At rest, on a 3×3×3 mesh of 14 distinct wave vectors, VASP gave the lines below. Each batch of displaced runs had its own run at rest, so n and P can differ in their last digits from those shown.

```
       N       E                     dE             d eps       ncg     rms          rms(c)
DAV:   1    -0.160327831095E+04   -0.16033E+04   -0.10039E+01 12255   0.157E+01    0.200E+00
DAV:   2    -0.160331280444E+04   -0.34493E-01   -0.11297E+00 15105   0.790E+00    0.154E+00
DAV:   3    -0.160331470208E+04   -0.18976E-02   -0.16177E-01 15435   0.269E+00    0.991E-01
DAV:   4    -0.160331984689E+04   -0.51448E-02   -0.64699E-02 15315   0.179E+00    0.303E-01
DAV:   5    -0.160332060762E+04   -0.76072E-03   -0.11862E-02 14550   0.104E+00    0.180E-01
DAV:   6    -0.160332093363E+04   -0.32601E-03   -0.53591E-03 15795   0.509E-01    0.107E-01
DAV:   7    -0.160332101390E+04   -0.80268E-04   -0.18133E-03 13965   0.385E-01    0.479E-02
DAV:   8    -0.160332107589E+04   -0.61987E-04   -0.80741E-04 13260   0.243E-01    0.123E-02
DAV:   9    -0.160332112350E+04   -0.47618E-04   -0.50314E-04 11085   0.146E-01    0.806E-03
DAV:  10    -0.160332118471E+04   -0.61204E-04   -0.59233E-04  8475   0.793E-02    0.908E-03
DAV:  11    -0.160332119045E+04   -0.57379E-05   -0.65666E-05  8175   0.229E-02    0.886E-03
DAV:  12    -0.160332119096E+04   -0.51667E-06   -0.25976E-06  6300   0.109E-02
   1 F= -.16033212E+04 E0= -.16032173E+04  d E =-.207702E+00
 E-fermi :   2.1602
```

The root mean square force is 0.022 eV/Å. The levels within 0.45 eV of the Fermi level, measured from it, are:

```
(0, 0, 0.333): −0.256 −0.143 0.046 0.083 0.131 0.415
(0, 0.333, −0.333): −0.022 −0.017 0.056 0.093
(0, 0.333, 0): −0.099 0.004 0.040 0.092 0.098 0.266
(0, 0.333, 0.333): −0.305 0.112 0.229
(0.333, −0.333, −0.333): 0.149 0.241
(0.333, −0.333, 0): 0.001 0.007 0.053 0.098
(0.333, −0.333, 0.333): −0.036 0.006 0.074 0.104 0.113 0.141
(0.333, 0, −0.333): −0.119 −0.041 0.049 0.170
(0.333, 0, 0): −0.299 0.004 0.351
(0.333, 0, 0.333): −0.370 −0.085 −0.018 0.059 0.117 0.126 0.273
(0.333, 0.333, −0.333): −0.422 −0.117 −0.005 0.024 0.086 0.164 0.207
(0.333, 0.333, 0): −0.109 −0.033 0.044 0.149 0.173 0.362
```

With Gaussians of 0.15 eV this mesh has n = 7.8580 states per eV and spin, and its pairs of different states have the weight P = 64.0936 per eV².

As an example of the elements, these are the sizes in meV of pattern 1's ΔH among the levels nearest the Fermi level at (0.333, −0.333, 0.333), which lie at −0.036, 0.006, 0.074, 0.104, 0.113 and 0.141 eV:

```
Group 1
   3.46    0.30    1.75    1.67    3.90    1.49
   0.30    5.60    1.33    0.90    1.04    3.99
   1.75    1.33    0.75    0.35    1.94    3.47
   1.67    0.90    0.35    1.30    1.46    3.01
   3.90    1.04    1.94    1.46    2.40    7.32
   1.49    3.99    3.47    3.01    7.32    0.94
Group 2
   2.87    4.06    2.55    2.46    1.54    0.79
   4.06    2.72    2.54    2.18    1.31    7.50
   2.55    2.54    0.56    1.38    1.56    2.09
   2.46    2.18    1.38    0.73    3.58    5.48
   1.54    1.31    1.56    3.58    4.36   13.87
   0.79    7.50    2.09    5.48   13.87    3.90
Group 3
   2.42    3.14    3.73    3.35    3.66    1.81
   3.14    1.91    3.46    1.11    4.67    2.02
   3.73    3.46    0.14    3.12    0.80    3.60
   3.35    1.11    3.12    1.46    3.10    6.06
   3.66    4.67    0.80    3.10    2.56    5.79
   1.81    2.02    3.60    6.06    5.79    3.17
Group 4
   0.20    3.25    0.65    0.64    1.23    1.06
   3.25    0.70    0.47    1.11    1.76    1.43
   0.65    0.47    0.05    1.44    0.55    0.60
   0.64    1.11    1.44    0.66    0.84    0.09
   1.23    1.76    0.55    0.84    0.66    0.83
   1.06    1.43    0.60    0.09    0.83    2.10
Group 5
   1.99    2.45    2.02    2.15    0.52    2.43
   2.45    3.35    2.10    2.77    0.37    2.20
   2.02    2.10    2.66    1.52    1.11    2.16
   2.15    2.77    1.52    1.21    1.81    2.21
   0.52    0.37    1.11    1.81    0.41    1.12
   2.43    2.20    2.16    2.21    1.12    2.36
```

Pattern 1. VASP's last line for each group, forward and then reversed:

```
   1 F= -.16033218E+04 E0= -.16032187E+04  d E =-.206177E+00
   1 F= -.16033144E+04 E0= -.16032099E+04  d E =-.209033E+00
   1 F= -.16033121E+04 E0= -.16032080E+04  d E =-.208234E+00
   1 F= -.16033147E+04 E0= -.16032112E+04  d E =-.206976E+00
   1 F= -.16032915E+04 E0= -.16031877E+04  d E =-.207594E+00
   1 F= -.16032966E+04 E0= -.16031928E+04  d E =-.207587E+00
   1 F= -.16033108E+04 E0= -.16032069E+04  d E =-.207875E+00
   1 F= -.16033079E+04 E0= -.16032042E+04  d E =-.207422E+00
   1 F= -.16032917E+04 E0= -.16031872E+04  d E =-.209008E+00
   1 F= -.16032959E+04 E0= -.16031928E+04  d E =-.206202E+00
```

| Group | A² (meV) | DFT's work (meV) | S (meV²/eV²) | D (meV²) | Mean square (meV²) | Its λ |
| --- | --- | --- | --- | --- | --- | --- |
| 1 | 0.4565 | 5.83 | 420.032 | 4.018 | 6.553 | 0.0617 |
| 2 | 0.5941 | 15.81 | 941.055 | 4.529 | 14.683 | 0.1144 |
| 3 | 1.3557 | 54.56 | 792.713 | 13.600 | 12.368 | 0.0389 |
| 4 | 0.9377 | 23.91 | 123.352 | 1.358 | 1.925 | 0.0088 |
| 5 | 3.9964 | 55.24 | 261.954 | 4.082 | 4.087 | 0.0041 |

Pattern 2. VASP's last line for each group, forward and then reversed:

```
   1 F= -.16033176E+04 E0= -.16032138E+04  d E =-.207694E+00
   1 F= -.16033197E+04 E0= -.16032159E+04  d E =-.207575E+00
   1 F= -.16033164E+04 E0= -.16032127E+04  d E =-.207325E+00
   1 F= -.16033083E+04 E0= -.16032045E+04  d E =-.207464E+00
   1 F= -.16033124E+04 E0= -.16032085E+04  d E =-.207935E+00
   1 F= -.16033116E+04 E0= -.16032079E+04  d E =-.207286E+00
   1 F= -.16033100E+04 E0= -.16032062E+04  d E =-.207579E+00
   1 F= -.16033108E+04 E0= -.16032069E+04  d E =-.207789E+00
   1 F= -.16032779E+04 E0= -.16031746E+04  d E =-.206617E+00
   1 F= -.16032819E+04 E0= -.16031777E+04  d E =-.208470E+00
```

| Group | A² (meV) | DFT's work (meV) | S (meV²/eV²) | D (meV²) | Mean square (meV²) | Its λ |
| --- | --- | --- | --- | --- | --- | --- |
| 1 | 0.4225 | 9.08 | 298.172 | 2.511 | 4.652 | 0.0473 |
| 2 | 0.7024 | 17.81 | 1521.908 | 8.562 | 23.745 | 0.1565 |
| 3 | 0.4312 | 18.82 | 342.057 | 6.097 | 5.337 | 0.0528 |
| 4 | 0.8624 | 22.58 | 69.385 | 0.591 | 1.083 | 0.0054 |
| 5 | 5.9766 | 82.70 | 414.567 | 4.395 | 6.468 | 0.0043 |

Pattern 3. VASP's last line for each group, forward and then reversed:

```
   1 F= -.16033218E+04 E0= -.16032187E+04  d E =-.206081E+00
   1 F= -.16033142E+04 E0= -.16032096E+04  d E =-.209017E+00
   1 F= -.16033107E+04 E0= -.16032069E+04  d E =-.207533E+00
   1 F= -.16033167E+04 E0= -.16032129E+04  d E =-.207523E+00
   1 F= -.16033077E+04 E0= -.16032040E+04  d E =-.207410E+00
   1 F= -.16033120E+04 E0= -.16032081E+04  d E =-.207870E+00
   1 F= -.16033164E+04 E0= -.16032126E+04  d E =-.207684E+00
   1 F= -.16033177E+04 E0= -.16032139E+04  d E =-.207701E+00
   1 F= -.16032984E+04 E0= -.16031952E+04  d E =-.206437E+00
   1 F= -.16032943E+04 E0= -.16031899E+04  d E =-.208730E+00
```

| Group | A² (meV) | DFT's work (meV) | S (meV²/eV²) | D (meV²) | Mean square (meV²) | Its λ |
| --- | --- | --- | --- | --- | --- | --- |
| 1 | 0.4826 | 6.62 | 327.542 | 4.212 | 5.110 | 0.0455 |
| 2 | 0.5908 | 16.66 | 623.648 | 3.936 | 9.730 | 0.0762 |
| 3 | 0.5742 | 23.95 | 310.263 | 5.499 | 4.841 | 0.0360 |
| 4 | 0.3209 | 8.22 | 26.062 | 0.092 | 0.407 | 0.0054 |
| 5 | 3.6615 | 50.09 | 231.143 | 2.881 | 3.606 | 0.0039 |

Here N = 4 × 1.1454 = 4.5815 per eV, which is kept at every width. Averaged over the patterns:

| Group | r | Frequency times √r (THz) | λ at 0.05 eV | λ at 0.1 eV | λ at 0.15 eV | λ at 0.2 eV | λ at 0.3 eV |
| --- | --- | --- | --- | --- | --- | --- | --- |
| 1 | 1.066 | 0.86 | 0.0354 | 0.0422 | 0.0515 | 0.0612 | 0.0772 |
| 2 | 0.990 | 1.38 | 0.0743 | 0.0869 | 0.1157 | 0.1415 | 0.1728 |
| 3 | 1.073 | 2.19 | 0.0284 | 0.0359 | 0.0426 | 0.0490 | 0.0631 |
| 4 | 1.074 | 4.05 | 0.0072 | 0.0067 | 0.0065 | 0.0065 | 0.0071 |
| 5 | 1.148 | 6.24 | 0.0046 | 0.0043 | 0.0041 | 0.0040 | 0.0042 |
| Sum |  |  | 0.1498 | 0.1760 | 0.2204 | 0.2622 | 0.3245 |

### The small supercell, of 20 atoms

Its vectors are 8.05, 9.68 and 10.35 Å long. The potential's phonons, in THz, are:

```
0.58i 0.81 0.81 0.82 0.94 0.96 0.98 1.10 1.12 1.18 1.26 1.32 1.33 1.48 1.49 1.58
1.59 1.63 1.68 1.69 1.73 1.74 1.82 1.90 1.94 1.95 2.00 2.03 2.07 2.14 2.17 2.22
2.33 2.37 2.40 2.42 2.44 2.64 2.65 3.30 3.31 3.45 3.47 3.89 3.93 3.96 3.98 4.37
4.43 4.50 4.62 5.28 5.36 5.42 5.46 6.79 6.86
```

| Group | Modes | From (THz) | To (THz) | Geometric mean (THz) | Share on K | Share on As | Share on Po |
| --- | --- | --- | --- | --- | --- | --- | --- |
| 1 | 9 | 0.81 | 1.18 | 0.96 | 0.09 | 0.06 | 0.85 |
| 2 | 13 | 1.26 | 1.82 | 1.56 | 0.06 | 0.15 | 0.79 |
| 3 | 16 | 1.90 | 2.65 | 2.22 | 0.19 | 0.06 | 0.74 |
| 4 | 12 | 3.30 | 4.62 | 3.91 | 0.59 | 0.26 | 0.15 |
| 5 | 6 | 5.28 | 6.86 | 5.82 | 0.01 | 0.85 | 0.14 |

At rest, on a 4×3×3 mesh of 18 distinct wave vectors, VASP gave the lines below. Each batch of displaced runs had its own run at rest, so n and P can differ in their last digits from those shown.

```
       N       E                     dE             d eps       ncg     rms          rms(c)
DAV:   1    -0.801825892776E+03   -0.80183E+03   -0.60386E+00  7290   0.196E+01    0.222E+00
DAV:   2    -0.801824614337E+03    0.12784E-02   -0.48374E-01 10140   0.665E+00    0.118E+00
DAV:   3    -0.801822394616E+03    0.22197E-02   -0.79969E-02  9690   0.244E+00    0.536E-01
DAV:   4    -0.801823725076E+03   -0.13305E-02   -0.18981E-02  9530   0.195E+00    0.172E-01
DAV:   5    -0.801824132103E+03   -0.40703E-03   -0.40861E-03  9750   0.837E-01    0.124E-01
DAV:   6    -0.801824438147E+03   -0.30604E-03   -0.31567E-03  9750   0.372E-01    0.888E-02
DAV:   7    -0.801824446901E+03   -0.87547E-05   -0.39288E-04  9470   0.380E-01    0.396E-02
DAV:   8    -0.801824443557E+03    0.33448E-05   -0.10005E-04  7290   0.194E-01    0.120E-02
DAV:   9    -0.801824457150E+03   -0.13593E-04   -0.13608E-04  6960   0.822E-02    0.644E-03
DAV:  10    -0.801824462120E+03   -0.49702E-05   -0.51485E-05  5390   0.475E-02    0.352E-03
DAV:  11    -0.801824462913E+03   -0.79362E-06   -0.10638E-05  4495   0.395E-02
   1 F= -.80182446E+03 E0= -.80180111E+03  d E =-.466973E-01
 E-fermi :   2.0594
```

The root mean square force is 0.015 eV/Å. The levels within 0.45 eV of the Fermi level, measured from it, are:

```
(0.125, −0.333, −0.333): −0.104 −0.078 0.397
(0.125, −0.333, 0): −0.333 0.041 0.428
(0.125, −0.333, 0.333): 0.132
(0.125, 0, −0.333): −0.301 0.321 0.439
(0.125, 0, 0): −0.393 −0.345 −0.090 0.093
(0.125, 0.333, −0.333): −0.176 0.248
(0.125, 0.333, 0): −0.017 0.250
(0.125, 0.333, 0.333): −0.033
(0.375, −0.333, −0.333): −0.425 −0.298
(0.375, −0.333, 0): 0.395
(0.375, −0.333, 0.333): −0.222 −0.185 0.225
(0.375, 0, −0.333): −0.323 −0.116 −0.052
(0.375, 0, 0.333): 0.062 0.446
(0.375, 0.333, −0.333): −0.399
(0.375, 0.333, 0): −0.232 −0.176
(0.375, 0.333, 0.333): 0.158
```

With Gaussians of 0.15 eV this mesh has n = 2.0538 states per eV and spin, and its pairs of different states have the weight P = 2.8154 per eV².

As an example of the elements, these are the sizes in meV of pattern 1's ΔH among the levels nearest the Fermi level at (0.375, 0, −0.333), which lie at −0.764, −0.628, −0.605, −0.323, −0.116 and −0.052 eV:

```
Group 1
   1.70    1.14    7.07    4.49    9.75    3.38
   1.14    2.25    2.91    7.84   13.85    4.22
   7.07    2.91    0.46    4.86    5.72    5.43
   4.49    7.84    4.86    4.10    5.12   10.68
   9.75   13.85    5.72    5.12    2.12   26.76
   3.38    4.22    5.43   10.68   26.76    0.18
Group 2
   5.12    5.68    2.94    5.02   11.72    7.51
   5.68    2.33    8.50    3.60    3.43    5.39
   2.94    8.50    4.00    5.45   10.53    4.30
   5.02    3.60    5.45    5.47    6.20    4.32
  11.72    3.43   10.53    6.20    7.00    9.09
   7.51    5.39    4.30    4.32    9.09    9.56
Group 3
   4.02    0.80    9.53    6.10    5.72    2.43
   0.80    4.86    5.15    6.63    4.63    1.69
   9.53    5.15   10.41   28.35   14.54    2.18
   6.10    6.63   28.35    0.99    6.27    5.25
   5.72    4.63   14.54    6.27    5.44    6.30
   2.43    1.69    2.18    5.25    6.30    3.94
Group 4
   2.40    0.31    2.68    0.54    2.07    1.47
   0.31    4.16    1.36    0.71    1.02    1.69
   2.68    1.36    1.09    1.41    0.44    1.16
   0.54    0.71    1.41    0.05    1.29    1.86
   2.07    1.02    0.44    1.29    0.85    2.04
   1.47    1.69    1.16    1.86    2.04    1.15
Group 5
   3.60    1.25    1.00    3.28    1.95    3.86
   1.25    0.05    1.03    1.51    2.30    0.63
   1.00    1.03    3.44    2.92    1.96    1.18
   3.28    1.51    2.92    1.59    0.34    0.65
   1.95    2.30    1.96    0.34    0.45    0.23
   3.86    0.63    1.18    0.65    0.23    1.05
```

Pattern 1. VASP's last line for each group, forward and then reversed:

```
   1 F= -.80182218E+03 E0= -.80179866E+03  d E =-.470519E-01
   1 F= -.80182100E+03 E0= -.80179779E+03  d E =-.464242E-01
   1 F= -.80181738E+03 E0= -.80179426E+03  d E =-.462537E-01
   1 F= -.80182008E+03 E0= -.80179648E+03  d E =-.472017E-01
   1 F= -.80181503E+03 E0= -.80179147E+03  d E =-.471163E-01
   1 F= -.80181487E+03 E0= -.80179178E+03  d E =-.461720E-01
   1 F= -.80181926E+03 E0= -.80179588E+03  d E =-.467653E-01
   1 F= -.80181862E+03 E0= -.80179531E+03  d E =-.466357E-01
   1 F= -.80180962E+03 E0= -.80178624E+03  d E =-.467594E-01
   1 F= -.80181046E+03 E0= -.80178713E+03  d E =-.466596E-01
```

| Group | A² (meV) | DFT's work (meV) | S (meV²/eV²) | D (meV²) | Mean square (meV²) | Its λ |
| --- | --- | --- | --- | --- | --- | --- |
| 1 | 0.5654 | 5.57 | 733.448 | 6.701 | 176.110 | 0.7339 |
| 2 | 0.9568 | 11.47 | 147.419 | 26.775 | 43.853 | 0.1037 |
| 3 | 1.0634 | 18.71 | 97.153 | 21.163 | 30.070 | 0.0584 |
| 4 | 0.8880 | 11.07 | 7.874 | 1.145 | 2.248 | 0.0054 |
| 5 | 4.0751 | 29.21 | 16.382 | 8.516 | 6.716 | 0.0032 |

Pattern 2. VASP's last line for each group, forward and then reversed:

```
   1 F= -.80182253E+03 E0= -.80179920E+03  d E =-.466614E-01
   1 F= -.80182326E+03 E0= -.80179986E+03  d E =-.468051E-01
   1 F= -.80181671E+03 E0= -.80179327E+03  d E =-.468796E-01
   1 F= -.80182096E+03 E0= -.80179767E+03  d E =-.465786E-01
   1 F= -.80181908E+03 E0= -.80179572E+03  d E =-.467120E-01
   1 F= -.80182119E+03 E0= -.80179781E+03  d E =-.467565E-01
   1 F= -.80181826E+03 E0= -.80179491E+03  d E =-.467023E-01
   1 F= -.80181940E+03 E0= -.80179606E+03  d E =-.466919E-01
   1 F= -.80180758E+03 E0= -.80178420E+03  d E =-.467713E-01
   1 F= -.80180915E+03 E0= -.80178581E+03  d E =-.466648E-01
```

| Group | A² (meV) | DFT's work (meV) | S (meV²/eV²) | D (meV²) | Mean square (meV²) | Its λ |
| --- | --- | --- | --- | --- | --- | --- |
| 1 | 0.3138 | 2.53 | 165.007 | 6.926 | 41.422 | 0.3111 |
| 2 | 0.8103 | 11.14 | 132.185 | 17.636 | 37.203 | 0.1039 |
| 3 | 0.4809 | 8.52 | 88.842 | 11.645 | 24.935 | 0.1070 |
| 4 | 0.8543 | 11.11 | 7.836 | 1.019 | 2.196 | 0.0055 |
| 5 | 4.6257 | 32.52 | 8.940 | 9.657 | 5.331 | 0.0023 |

Pattern 3. VASP's last line for each group, forward and then reversed:

```
   1 F= -.80182144E+03 E0= -.80179827E+03  d E =-.463273E-01
   1 F= -.80182222E+03 E0= -.80179864E+03  d E =-.471526E-01
   1 F= -.80182094E+03 E0= -.80179769E+03  d E =-.465015E-01
   1 F= -.80181818E+03 E0= -.80179473E+03  d E =-.469011E-01
   1 F= -.80181402E+03 E0= -.80179102E+03  d E =-.459913E-01
   1 F= -.80181660E+03 E0= -.80179295E+03  d E =-.472936E-01
   1 F= -.80181886E+03 E0= -.80179552E+03  d E =-.466846E-01
   1 F= -.80182094E+03 E0= -.80179758E+03  d E =-.467232E-01
   1 F= -.80179980E+03 E0= -.80177611E+03  d E =-.473740E-01
   1 F= -.80179685E+03 E0= -.80177383E+03  d E =-.460438E-01
```

| Group | A² (meV) | DFT's work (meV) | S (meV²/eV²) | D (meV²) | Mean square (meV²) | Its λ |
| --- | --- | --- | --- | --- | --- | --- |
| 1 | 0.6198 | 5.17 | 259.441 | 18.735 | 67.737 | 0.2575 |
| 2 | 0.7630 | 10.49 | 130.278 | 8.845 | 33.827 | 0.1003 |
| 3 | 1.0016 | 17.98 | 89.541 | 39.367 | 34.320 | 0.0707 |
| 4 | 0.7204 | 9.39 | 9.264 | 2.923 | 3.168 | 0.0094 |
| 5 | 7.6535 | 52.37 | 14.629 | 12.477 | 7.617 | 0.0020 |

Here N = 2 × 1.1454 = 2.2908 per eV, which is kept at every width. Averaged over the patterns:

| Group | r | Frequency times √r (THz) | λ at 0.05 eV | λ at 0.1 eV | λ at 0.15 eV | λ at 0.2 eV | λ at 0.3 eV |
| --- | --- | --- | --- | --- | --- | --- | --- |
| 1 | 0.972 | 0.95 | 0.1762 | 0.4252 | 0.4342 | 0.4264 | 0.3529 |
| 2 | 1.013 | 1.57 | 0.0659 | 0.0986 | 0.1026 | 0.1065 | 0.1033 |
| 3 | 1.110 | 2.34 | 0.0661 | 0.0807 | 0.0787 | 0.0756 | 0.0765 |
| 4 | 1.070 | 4.04 | 0.0036 | 0.0061 | 0.0068 | 0.0072 | 0.0083 |
| 5 | 1.169 | 6.29 | 0.0030 | 0.0024 | 0.0025 | 0.0026 | 0.0033 |
| Sum |  |  | 0.3148 | 0.6130 | 0.6247 | 0.6184 | 0.5443 |

### The coupling and the temperature

| Gaussians' width (eV) | States per eV and atom at the Fermi level | λ in 40 atoms, at a fixed density of states | λ in 20 atoms, at a fixed density of states |
| --- | --- | --- | --- |
| 0.05 | 0.3177 | 0.150 | 0.315 |
| 0.1 | 0.2622 | 0.176 | 0.613 |
| 0.15 | 0.2291 | 0.220 | 0.625 |
| 0.2 | 0.2178 | 0.262 | 0.618 |
| 0.3 | 0.2244 | 0.324 | 0.544 |

The main supercell's patterns give 0.228, 0.266 and 0.167 at 0.15 eV, and their mean is λ = 0.220. Each group's standard deviation over the patterns, as a share of its mean and pooled over the supercells, is 0.44, 0.25, 0.27, 0.32 and 0.19. Times its part of λ and over √3, these give 0.0131, 0.0164, 0.0067, 0.0012 and 0.0005, which in quadrature are the sampling error. The other errors are the difference from the smaller supercell, the average's largest change over the widths at which its mesh keeps half its density of states, and the density of states' largest change with the width:

| Sampling | Difference from the smaller cell, its sampling included | Gaussians' width in the average | In the density of states | In quadrature |
| --- | --- | --- | --- | --- |
| 0.022 | 0.404 | 0.104 | 0.085 | 0.427 |

At 47.99 K for each THz the groups' frequencies are 41, 66, 105, 194 and 299 K. Weighted by their parts of λ, their logarithmic mean is ω_log = 69 K and their root mean square is ω₂ = 87 K.

Allen and Dynes's formula is Tc = f₁ f₂ (ω_log/1.2) exp[−1.04 (1 + λ)/(λ − μ* (1 + 0.62 λ))], with f₁ = [1 + (λ/(2.46 (1 + 3.8 μ*)))^(3/2)]^(1/3) and f₂ = 1 + (ω₂/ω_log − 1) λ²/(λ² + (1.82 (1 + 6.3 μ*) ω₂/ω_log)²). It is zero where the denominator isn't positive. For μ* = 0.1 the denominator is 0.107, f₁ = 1.005 and f₂ = 1.001. In K, at λ and at the two ends of its bar:

| Coulomb repulsion μ*, a setting | At λ = 0.22 | At λ = 0.00 | At λ = 0.65 |
| --- | --- | --- | --- |
| 0 | 0.18 | under 0.01 | 4.3 |
| 0.1 | under 0.01 | under 0.01 | 2.0 |
| 0.13 | under 0.01 | under 0.01 | 1.5 |
| 0.16 | under 0.01 | under 0.01 | 1.0 |

The electrons' heat capacity is γT, with γ = (π²k²/3) × 0.2291 per eV and atom × (1 + λ) = 0.659 mJ/K² for a mole of atoms.

The density's relative error, 0.387, moves both factors, and λ's other errors come to 0.418, so γ's bar is 0.540 × √(0.418² + [0.387 × (1 + 2λ)]²) = 0.376 mJ/K². The smaller supercell has ω_log = 57 K.

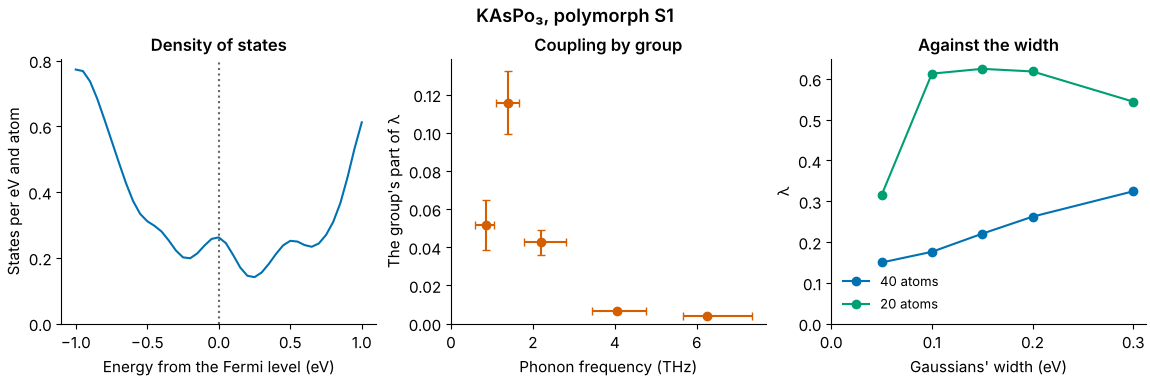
The density of states of both spins, with Gaussians of 0.1 eV (left). Each group of phonons' part of the coupling λ in the main supercell, with its range of frequencies and its sampling error (middle). The whole of λ against the width of the Gaussians that stand for the Fermi surface, at a fixed density of states (right).

### Limits

λ changes by over a quarter among the Gaussians' widths that were tried, on a mesh of 14 wave vectors. Its bar holds that change, and no finer mesh was tried.

The main supercell holds 4 of the phonons' wave vectors, and the smaller one 2. In the smaller one, pairs of different states have 67% of the weight, against 100% in the main one, and the states' own shifts stand in for the rest.

The Coulomb repulsion μ* wasn't calculated, so the temperature is given for several settings, and always with the same mean phonon.

Every mode takes its group's mean correction to the stiffness, though the coupling itself softens the modes that couple most. Using the mean therefore tends to underestimate λ, which no bar covers.

The theory is isotropic and harmonic. Spin polarisation, spin fluctuations and spin–orbit coupling are left out, and no bar covers those or the functional's error.

### Wall time and hardware

Phonons by finite displacements in PET-MAD, supercells of 40 and 20 atoms: 25 s of wall time on 16 virtual x86-64 CPUs (AMD EPYC), loading included
VASP, r²SCAN+rVV10, 10 atoms on 192 wave vectors: 335 s of wall time on 60 virtual x86-64 CPUs
VASP, r²SCAN+rVV10, displaced supercell of 40 atoms on 14 wave vectors: a median of 850 s of wall time each over 30 runs, on 60 virtual x86-64 CPUs
VASP, r²SCAN+rVV10, displaced supercell of 20 atoms on 18 wave vectors: a median of 154 s of wall time each over 30 runs, on 60 virtual x86-64 CPUs

Further known sources of error: the mesh of k-points or wave vectors.
